# Ion migration: Na2Cu4TeCl8, polymorph S777

The nominal charges in Na2Cu4TeCl8 are Na +1, Cu +2, Te -2 and Cl -1.

Barriers to a vacancy's hops by the climbing-image nudged elastic band, and its diffusion by molecular dynamics, in a learned interatomic potential that is given the cell's charge. It asks whether any ion moves easily enough to conduct. Only single vacancies are followed. Interstitials, the cost of making a vacancy, its trapping by dopants, grain boundaries and electronic conduction are left out, and the nuclei are classical. In the r²SCAN+rVV10 relaxation this structure had no gap, though another spin order or a hybrid functional may open one. In a true metal the charges are only nominal, and a real vacancy would be screened. Runs with vacancies were made only for Na, which needn't be the most mobile ion. No barrier was checked in DFT.

## The cell

The hops below are between the numbered atoms of the cell as the potential relaxed it.

Relaxed again in the learned potential, the cell has 15 atoms, with a = 3.706, b = 9.074 and c = 9.946 Å, α = 93.3°, β = 100.4° and γ = 92.1°. Its volume is 21.870 Å³ per atom, 0.9% more than in r²SCAN+rVV10. This is the smallest cell with its shortest edges, and all directions below refer to it.

| Atom | Element | x | y | z |
| --- | --- | --- | --- | --- |
| 1 | Na | 0.9017 | 0.0803 | 0.8274 |
| 2 | Na | 0.0402 | 0.8467 | 0.1279 |
| 3 | Cl | 0.4692 | 0.9626 | 0.9760 |
| 4 | Cl | 0.3713 | 0.2875 | 0.7483 |
| 5 | Cl | 0.9725 | 0.5729 | 0.9566 |
| 6 | Cl | 0.8373 | 0.0328 | 0.5510 |
| 7 | Cl | 0.6675 | 0.3956 | 0.4815 |
| 8 | Cl | 0.3488 | 0.7140 | 0.6515 |
| 9 | Cl | 0.1099 | 0.1372 | 0.2801 |
| 10 | Cl | 0.6236 | 0.7231 | 0.2953 |
| 11 | Cu | 0.3899 | 0.5381 | 0.8059 |
| 12 | Cu | 0.7975 | 0.7618 | 0.5286 |
| 13 | Cu | 0.2415 | 0.2185 | 0.5158 |
| 14 | Cu | 0.6066 | 0.4701 | 0.2603 |
| 15 | Te | 0.0272 | 0.3447 | 0.1209 |

## Hops of an Na vacancy

Taking out one Na ion leaves a cell of charge -1, by the nominal charges, and that was given to the potential. The box was 3×2×2 cells, with 180 sites and a width of 10.9 Å. All energies are differences at one charge. In P1 the cell's 2 Na sites are of 2 kinds, with 5 distinct hops of up to 6.5 Å. All were calculated. A longer hop, or a way through another element's sites, can be easier, so the barriers below are upper bounds in that respect.

For each hop both ends were relaxed, and a band of seven images between them was relaxed with its highest image climbing to the saddle, until no nudged force was over 0.03 eV/Å. Each band follows, with the moving ion's fractional coordinates. Energies are measured from the lowest point of all the bands, which is the vacancy's lowest form and can lie between two sites. A band can settle on a ridge or fail to converge, so those that failed, and those within 0.25 eV of the highest crossing, were tried twice more from other starts. The lowest is kept.

Hop 1 takes the ion from the site of atom 1 in cell [−1 0 0] to that of atom 1. At the highest image its neighbours are Cl at 2.48, Cl at 2.67, Cl at 2.69, Cl at 2.84, Cl at 3.17, Cu at 3.38 Å. The tries that converged had saddles at 0.457, 0.457 and 0.459 eV.

| Path (Å) | x | y | z | Energy (eV) |
| --- | --- | --- | --- | --- |
| 0.00 | -0.067 | 0.077 | 0.828 | 0.166 |
| 0.57 | -0.036 | 0.058 | 0.821 | 0.180 |
| 1.15 | 0.032 | 0.021 | 0.809 | 0.245 |
| 1.72 | 0.150 | 0.000 | 0.792 | 0.370 |
| 2.29 | 0.280 | -0.002 | 0.775 | 0.457 |
| 2.99 | 0.428 | 0.002 | 0.766 | 0.430 |
| 3.70 | 0.597 | 0.010 | 0.782 | 0.373 |
| 4.42 | 0.771 | 0.037 | 0.807 | 0.217 |
| 5.15 | 0.869 | 0.075 | 0.826 | 0.166 |

Hop 2 takes the ion from the site of atom 2 in cell [−1 0 0] to that of atom 2. At the highest image its neighbours are Cl at 2.52, Cl at 2.58, Cl at 2.75, Cl at 2.92, Cl at 3.81, Cl at 3.83 Å. The tries that converged had saddles at 0.629, 0.554 and 0.631 eV.

| Path (Å) | x | y | z | Energy (eV) |
| --- | --- | --- | --- | --- |
| 0.00 | -0.925 | 0.848 | 0.129 | 0.138 |
| 0.74 | -0.892 | 0.856 | 0.131 | 0.160 |
| 1.49 | -0.754 | 0.886 | 0.146 | 0.308 |
| 2.24 | -0.572 | 0.921 | 0.161 | 0.510 |
| 3.02 | -0.401 | 0.935 | 0.161 | 0.554 |
| 3.70 | -0.253 | 0.911 | 0.143 | 0.471 |
| 4.37 | -0.117 | 0.878 | 0.130 | 0.254 |
| 5.02 | -0.025 | 0.853 | 0.127 | 0.155 |
| 5.67 | 0.002 | 0.847 | 0.127 | 0.140 |

Hop 3 takes the ion from the site of atom 2 in cell [1 −1 1] to that of atom 1. At the highest image its neighbours are Cl at 2.49, Cl at 2.49, Cl at 2.64, Cl at 3.53, Cl at 3.56, Cu at 3.65 Å. The tries that converged had saddles at 0.417, 0.416 and 0.533 eV.

| Path (Å) | x | y | z | Energy (eV) |
| --- | --- | --- | --- | --- |
| 0.00 | 1.035 | -0.150 | 1.120 | 0.167 |
| 0.62 | 1.009 | -0.162 | 1.093 | 0.190 |
| 1.24 | 0.963 | -0.167 | 1.040 | 0.313 |
| 1.87 | 0.925 | -0.163 | 0.978 | 0.416 |
| 2.58 | 0.902 | -0.150 | 0.910 | 0.346 |
| 3.30 | 0.898 | -0.120 | 0.854 | 0.246 |
| 4.02 | 0.886 | -0.063 | 0.819 | 0.193 |
| 4.73 | 0.884 | 0.010 | 0.817 | 0.168 |
| 5.43 | 0.900 | 0.070 | 0.830 | 0.138 |

Hop 4 takes the ion from the site of atom 2 in cell [0 −1 1] to that of atom 1. At the highest image its neighbours are Cl at 2.52, Cl at 2.64, Cl at 2.80, Te at 3.05, Na at 3.11, Cl at 3.15 Å.

| Path (Å) | x | y | z | Energy (eV) |
| --- | --- | --- | --- | --- |
| 0.00 | 0.039 | -0.149 | 1.124 | 0.166 |
| 1.77 | 0.102 | -0.129 | 1.137 | 0.079 |
| 3.53 | 0.215 | -0.043 | 1.119 | 0.726 |
| 5.30 | 0.244 | 0.096 | 1.022 | 1.162 |
| 8.88 | 0.001 | 0.097 | 0.856 | 0.219 |
| 12.47 | -0.026 | 0.094 | 0.816 | 0.000 |
| 16.06 | 0.926 | 0.097 | 0.817 | 0.003 |
| 19.62 | 0.881 | 0.087 | 0.829 | 0.104 |
| 23.19 | 0.900 | 0.076 | 0.831 | 0.138 |

Hop 5 takes the ion from the site of atom 2 in cell [2 −1 1] to that of atom 1. At the highest image its neighbours are Cl at 2.45, Cl at 2.62, Cl at 2.77, Cu at 2.90, Cl at 3.07, Na at 3.31 Å.

| Path (Å) | x | y | z | Energy (eV) |
| --- | --- | --- | --- | --- |
| 0.00 | 2.041 | -0.150 | 1.126 | 0.168 |
| 1.09 | 1.943 | -0.174 | 1.077 | 0.307 |
| 2.18 | 1.791 | -0.193 | 0.994 | 0.681 |
| 3.25 | 1.636 | -0.193 | 0.906 | 0.960 |
| 4.32 | 1.389 | -0.190 | 0.874 | 1.230 |
| 5.33 | 1.151 | -0.156 | 0.843 | 0.861 |
| 6.35 | 0.984 | -0.100 | 0.814 | 0.419 |
| 7.37 | 0.912 | -0.013 | 0.810 | 0.257 |
| 8.41 | 0.894 | 0.078 | 0.829 | 0.138 |

A hop's forward barrier is its saddle less its start, and its backward one the saddle less its end. The last column is the furthest that any other atom ends from where it began, which is large when the hop rearranges its surroundings.

| Hop | Length (Å) | Start (eV) | Saddle (eV) | End (eV) | Forward (eV) | Back (eV) | Steps | Others move (Å) |
| --- | --- | --- | --- | --- | --- | --- | --- | --- |
| 1 | 3.71 | 0.166 | 0.457 | 0.166 | 0.292 | 0.292 | 47 | 0.23 |
| 2 | 3.71 | 0.138 | 0.554 | 0.140 | 0.416 | 0.414 | 57 | 0.24 |
| 3 | 3.73 | 0.167 | 0.416 | 0.138 | 0.249 | 0.278 | 46 | 0.17 |
| 4 | 5.23 | 0.166 | 1.162 | 0.138 | 0.996 | 1.025 | 290 | 0.18 |
| 5 | 5.30 | 0.168 | 1.230 | 0.138 | 1.062 | 1.093 | 59 | 0.16 |

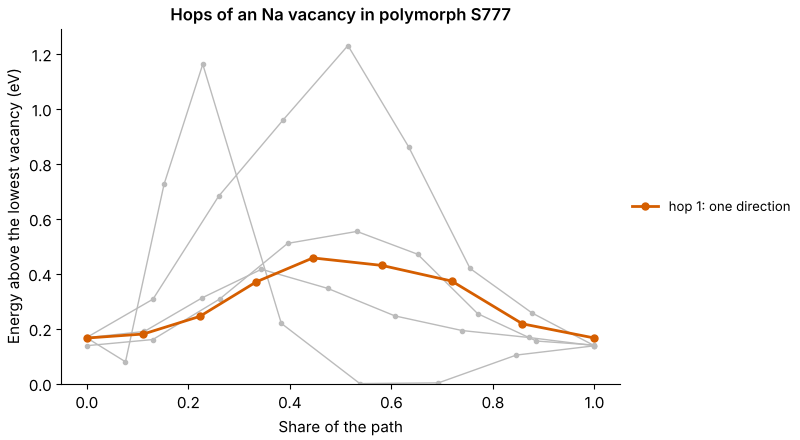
The energy along 5 hops of an Na vacancy in polymorph S777, with a point for each image of the band. The coloured ones are those that first open a way across the crystal.

The ends also give a vacancy's energy on each kind of site. Where the lowest and highest differ, the vacancy can relax in more than one way.

| Atoms | Lowest end (eV) | Highest end (eV) |
| --- | --- | --- |
| 2 | 0.138 | 0.140 |
| 1 | 0.166 | 0.168 |

An easy hop may only rattle a vacancy between two sites. So the hops and their copies under the symmetry were added in order of their saddles, until they joined a site to its own image in another cell. That saddle, measured from the lowest vacancy, is the barrier to crossing the crystal.

| Crosses | Barrier (eV) | Set by hop |
| --- | --- | --- |
| along [1 0 0] | 0.457 | 1 |

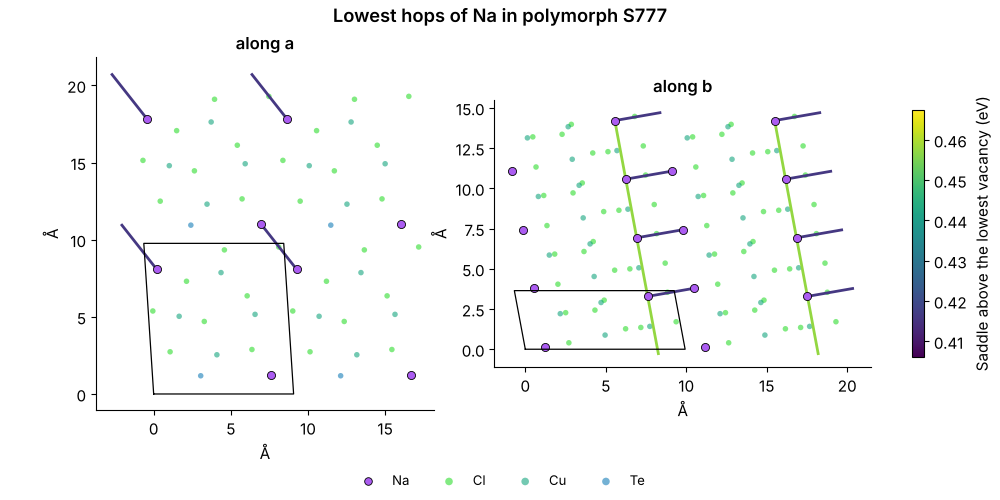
The Na sites of polymorph S777 (outlined) and the hops between them whose saddles lie at most 0.46 eV above the lowest vacancy, drawn as straight lines and coloured by that height. They cross the crystal along [1 0 0]. The black outline is the smallest cell (a, b, c = 3.71, 9.07, 9.95 Å; α, β, γ = 93°, 100°, 92°), whose axes needn't be the conventional cell's. Hops that overlap in projection may lie at different depths.

A vacancy's strain and charge reach its images, so the limiting hop was found again in 5×3×2 cells (450 sites, 18.2 Å wide). The largest of the changes in a hop's forward barrier, its backward barrier and its saddle's height above the band's lowest point is taken as the error, or 0.01 eV if it's less.

| Hop | The band's energies in the larger box (eV) | Forward and back there (eV) | In the first box (eV) |
| --- | --- | --- | --- |
| 1 | 0.000, 0.034, 0.164, 0.258, 0.225, 0.194, 0.109, 0.015, 0.000 | 0.258, 0.258 | 0.292, 0.292 |

An Na vacancy crosses the crystal along [1 0 0] over 0.46 ± 0.03 eV. The error is the change in the limiting hop's own barrier in a larger box,
  though a way in more directions may need an earlier row's hop too, and share its error. It leaves out any change in that hop's height above the lowest vacancy, and the potential's own error. No chain of the hops tried crosses it in another direction.

The ± doesn't cover this: Na's barriers include 0.14 eV (30% of the easiest) by which the lowest point, partway along a band, lies below every vacancy on a site, and the other atoms move 8 Å on the way there from the band's nearer end (the root of their summed squares), so it may be a rearrangement of the crystal rather than a form of the vacancy, and the barriers could then be too high by up to as much.

With no vacancies put in, no diffusion of Na through the framework was resolved in 40 ps at up to 450 K.

## Hops of a Cl vacancy

Taking out one Cl ion leaves a cell of charge +1, by the nominal charges, and that was given to the potential. The box was 3×2×2 cells, with 180 sites and a width of 10.9 Å. All energies are differences at one charge. In P1 the cell's 8 Cl sites are of 8 kinds, with 106 distinct hops of up to 6.5 Å. The shortest, and any others needed to join the sites, were calculated, 25 in all. A longer hop, or a way through another element's sites, can be easier, so the barriers below are upper bounds in that respect.

For each hop both ends were relaxed, and a band of seven images between them was relaxed with its highest image climbing to the saddle, until no nudged force was over 0.03 eV/Å. Each band follows, with the moving ion's fractional coordinates. Energies are measured from the lowest point of all the bands, which is the vacancy's lowest form and can lie between two sites. A band can settle on a ridge or fail to converge, so those that failed, and those within 0.25 eV of the highest crossing, were tried twice more from other starts. The lowest is kept.

Hop 1 takes the ion from the site of atom 9 in cell [1 0 0] to that of atom 6. At the highest image its neighbours are Cu at 2.18, Na at 2.76, Cl at 3.25, Cl at 3.25, Cl at 3.30, Cl at 3.45 Å. The tries that converged had saddles at 0.814, 0.801 and 0.802 eV.

| Path (Å) | x | y | z | Energy (eV) |
| --- | --- | --- | --- | --- |
| 0.00 | 1.110 | 0.139 | 0.294 | 0.259 |
| 0.79 | 1.132 | 0.139 | 0.284 | 0.270 |
| 1.55 | 1.082 | 0.125 | 0.298 | 0.338 |
| 2.30 | 1.018 | 0.085 | 0.334 | 0.646 |
| 3.03 | 0.965 | 0.042 | 0.381 | 0.801 |
| 3.64 | 0.934 | 0.025 | 0.427 | 0.705 |
| 4.25 | 0.900 | 0.023 | 0.477 | 0.574 |
| 4.85 | 0.870 | 0.024 | 0.515 | 0.443 |
| 5.45 | 0.854 | 0.030 | 0.536 | 0.418 |

Hop 2 takes the ion from the site of atom 7 in cell [0 0 0] to that of atom 4. At the highest image its neighbours are Cu at 2.22, Cu at 2.27, Cl at 3.23, Cl at 3.24, Cl at 3.33, Cu at 3.37 Å. The tries that converged had saddles at 0.819, 0.954 and 0.821 eV.

| Path (Å) | x | y | z | Energy (eV) |
| --- | --- | --- | --- | --- |
| 0.00 | 0.645 | 0.399 | 0.481 | 0.001 |
| 0.70 | 0.626 | 0.407 | 0.493 | 0.084 |
| 1.42 | 0.608 | 0.415 | 0.509 | 0.321 |
| 2.13 | 0.588 | 0.419 | 0.559 | 0.713 |
| 2.83 | 0.556 | 0.416 | 0.610 | 0.749 |
| 3.52 | 0.529 | 0.389 | 0.654 | 0.819 |
| 4.63 | 0.423 | 0.322 | 0.717 | 0.583 |
| 5.73 | 0.390 | 0.296 | 0.736 | 0.477 |
| 6.82 | 0.385 | 0.291 | 0.738 | 0.492 |

Hop 3 takes the ion from the site of atom 6 in cell [−1 0 0] to that of atom 4. At the highest image its neighbours are Cu at 2.20, Na at 2.53, Na at 2.70, Cl at 3.38, Cl at 3.52, Cl at 3.66 Å. The tries that converged had saddles at 0.538, 0.539 and 0.575 eV.

| Path (Å) | x | y | z | Energy (eV) |
| --- | --- | --- | --- | --- |
| 0.00 | -0.136 | 0.036 | 0.563 | 0.000 |
| 0.90 | -0.096 | 0.040 | 0.575 | 0.072 |
| 1.81 | -0.015 | 0.058 | 0.597 | 0.278 |
| 2.72 | 0.116 | 0.091 | 0.631 | 0.440 |
| 3.63 | 0.230 | 0.159 | 0.667 | 0.538 |
| 4.75 | 0.318 | 0.242 | 0.717 | 0.320 |
| 5.88 | 0.329 | 0.255 | 0.734 | 0.252 |
| 7.01 | 0.350 | 0.282 | 0.740 | 0.311 |
| 8.14 | 0.348 | 0.275 | 0.745 | 0.260 |

Hop 4 takes the ion from the site of atom 9 in cell [0 0 0] to that of atom 7. At the highest image its neighbours are Cu at 2.22, Cu at 2.32, Cu at 3.19, Te at 3.20, Cl at 3.29, Cl at 3.32 Å. The tries that converged had saddles at 0.884, 0.882 and 0.883 eV.

| Path (Å) | x | y | z | Energy (eV) |
| --- | --- | --- | --- | --- |
| 0.00 | 0.148 | 0.146 | 0.289 | 0.493 |
| 0.52 | 0.183 | 0.162 | 0.296 | 0.500 |
| 1.05 | 0.243 | 0.189 | 0.307 | 0.586 |
| 1.59 | 0.308 | 0.225 | 0.322 | 0.759 |
| 2.15 | 0.372 | 0.256 | 0.342 | 0.822 |
| 2.71 | 0.458 | 0.283 | 0.375 | 0.882 |
| 3.39 | 0.559 | 0.325 | 0.419 | 0.679 |
| 4.06 | 0.624 | 0.368 | 0.457 | 0.469 |
| 4.72 | 0.648 | 0.389 | 0.473 | 0.425 |

Hop 5 takes the ion from the site of atom 7 in cell [0 0 0] to that of atom 6. At the highest image its neighbours are Cu at 2.23, Cu at 2.23, Cl at 3.07, Cl at 3.09, Cl at 3.24, Cl at 3.25 Å. The tries that converged had saddles at 0.961, 0.961 and 0.959 eV.

| Path (Å) | x | y | z | Energy (eV) |
| --- | --- | --- | --- | --- |
| 0.00 | 0.668 | 0.393 | 0.482 | 0.259 |
| 0.75 | 0.729 | 0.371 | 0.482 | 0.267 |
| 1.49 | 0.732 | 0.343 | 0.473 | 0.287 |
| 2.25 | 0.728 | 0.281 | 0.470 | 0.610 |
| 3.02 | 0.732 | 0.206 | 0.485 | 0.959 |
| 3.70 | 0.742 | 0.144 | 0.509 | 0.722 |
| 4.40 | 0.752 | 0.096 | 0.530 | 0.499 |
| 5.09 | 0.761 | 0.068 | 0.540 | 0.473 |
| 5.78 | 0.819 | 0.041 | 0.546 | 0.492 |

Hop 6 takes the ion from the site of atom 7 in cell [−1 0 0] to that of atom 4. At the highest image its neighbours are Cu at 2.18, Na at 3.08, Cl at 3.16, Cl at 3.20, Cl at 3.22, Cu at 3.37 Å. The tries that converged had saddles at 0.960, 0.959 and 0.957 eV.

| Path (Å) | x | y | z | Energy (eV) |
| --- | --- | --- | --- | --- |
| 0.00 | -0.253 | 0.372 | 0.482 | 0.000 |
| 0.64 | -0.225 | 0.375 | 0.499 | 0.062 |
| 1.29 | -0.175 | 0.371 | 0.542 | 0.370 |
| 1.93 | -0.084 | 0.373 | 0.593 | 0.782 |
| 2.59 | 0.022 | 0.373 | 0.644 | 0.957 |
| 3.57 | 0.149 | 0.366 | 0.701 | 0.854 |
| 4.56 | 0.288 | 0.323 | 0.735 | 0.642 |
| 5.55 | 0.351 | 0.295 | 0.742 | 0.554 |
| 6.54 | 0.361 | 0.290 | 0.744 | 0.491 |

Hop 7 takes the ion from the site of atom 10 in cell [0 0 0] to that of atom 7. At the highest image its neighbours are Cu at 2.16, Cu at 2.31, Cl at 3.35, Cu at 3.63, Cu at 3.68, Cl at 3.76 Å. The tries that converged had saddles at 1.003, 1.001 and 1.054 eV.

| Path (Å) | x | y | z | Energy (eV) |
| --- | --- | --- | --- | --- |
| 0.00 | 0.630 | 0.725 | 0.300 | 0.493 |
| 0.94 | 0.638 | 0.727 | 0.297 | 0.465 |
| 1.88 | 0.631 | 0.710 | 0.312 | 0.502 |
| 2.81 | 0.590 | 0.654 | 0.360 | 0.800 |
| 3.75 | 0.585 | 0.581 | 0.416 | 1.001 |
| 4.96 | 0.738 | 0.507 | 0.467 | 0.964 |
| 6.19 | 0.713 | 0.442 | 0.468 | 0.933 |
| 7.42 | 0.661 | 0.414 | 0.479 | 0.877 |
| 8.65 | 0.667 | 0.400 | 0.481 | 0.776 |

Hop 8 takes the ion from the site of atom 8 in cell [1 −1 0] to that of atom 6. At the highest image its neighbours are Cu at 2.20, Na at 2.74, Cu at 3.16, Cl at 3.28, Cl at 3.40, Cl at 3.43 Å. The tries that converged had saddles at 0.801, 0.801 and 0.802 eV.

| Path (Å) | x | y | z | Energy (eV) |
| --- | --- | --- | --- | --- |
| 0.00 | 1.343 | -0.280 | 0.650 | 0.261 |
| 0.77 | 1.314 | -0.273 | 0.653 | 0.264 |
| 1.54 | 1.273 | -0.263 | 0.658 | 0.272 |
| 2.30 | 1.232 | -0.231 | 0.648 | 0.478 |
| 3.08 | 1.175 | -0.178 | 0.609 | 0.610 |
| 3.87 | 1.085 | -0.138 | 0.590 | 0.801 |
| 4.83 | 0.935 | -0.082 | 0.562 | 0.759 |
| 5.80 | 0.930 | -0.015 | 0.549 | 0.444 |
| 6.77 | 0.855 | 0.023 | 0.549 | 0.298 |

Hop 9 takes the ion from the site of atom 8 in cell [0 0 0] to that of atom 7. At the highest image its neighbours are Cu at 2.20, Cu at 2.23, Cl at 3.28, Cl at 3.46, Cu at 3.48, Cl at 3.51 Å. The tries that converged had saddles at 0.855 and 0.855 eV.

| Path (Å) | x | y | z | Energy (eV) |
| --- | --- | --- | --- | --- |
| 0.00 | 0.347 | 0.695 | 0.639 | 0.493 |
| 1.18 | 0.354 | 0.643 | 0.588 | 0.615 |
| 2.35 | 0.471 | 0.588 | 0.559 | 0.855 |
| 3.24 | 0.594 | 0.544 | 0.531 | 0.803 |
| 4.14 | 0.571 | 0.465 | 0.509 | 0.641 |
| 5.05 | 0.624 | 0.411 | 0.497 | 0.435 |
| 5.96 | 0.628 | 0.403 | 0.487 | 0.452 |
| 6.86 | 0.630 | 0.402 | 0.485 | 0.363 |
| 7.76 | 0.651 | 0.402 | 0.485 | 0.298 |

Hop 10 takes the ion from the site of atom 9 in cell [1 0 0] to that of atom 7. At the highest image its neighbours are Cu at 2.23, Cu at 2.35, Cu at 3.02, Cl at 3.08, Te at 3.14, Cl at 3.24 Å. The tries that converged had saddles at 1.061, 1.061 and 1.060 eV.

| Path (Å) | x | y | z | Energy (eV) |
| --- | --- | --- | --- | --- |
| 0.00 | 1.106 | 0.140 | 0.281 | 0.490 |
| 0.68 | 1.052 | 0.156 | 0.284 | 0.508 |
| 1.37 | 0.965 | 0.194 | 0.298 | 0.698 |
| 2.07 | 0.890 | 0.243 | 0.322 | 0.977 |
| 2.76 | 0.820 | 0.282 | 0.358 | 1.060 |
| 3.28 | 0.760 | 0.300 | 0.391 | 0.883 |
| 3.79 | 0.728 | 0.327 | 0.426 | 0.598 |
| 4.32 | 0.722 | 0.355 | 0.454 | 0.445 |
| 4.86 | 0.722 | 0.372 | 0.469 | 0.416 |

Hop 11 takes the ion from the site of atom 6 in cell [0 0 0] to that of atom 4. At the highest image its neighbours are Cu at 2.26, Na at 2.74, Na at 2.75, Cu at 2.89, Cl at 3.24, Cl at 3.30 Å. The tries that converged had saddles at 0.305, 0.302 and 0.308 eV.

| Path (Å) | x | y | z | Energy (eV) |
| --- | --- | --- | --- | --- |
| 0.00 | 0.744 | 0.058 | 0.543 | 0.001 |
| 1.04 | 0.708 | 0.065 | 0.564 | 0.128 |
| 2.08 | 0.609 | 0.060 | 0.589 | 0.137 |
| 3.12 | 0.542 | 0.107 | 0.668 | 0.278 |
| 4.17 | 0.483 | 0.175 | 0.714 | 0.271 |
| 5.22 | 0.453 | 0.214 | 0.731 | 0.272 |
| 6.28 | 0.404 | 0.259 | 0.738 | 0.252 |
| 7.34 | 0.385 | 0.283 | 0.743 | 0.302 |
| 8.57 | 0.376 | 0.283 | 0.745 | 0.260 |

Hop 12 takes the ion from the site of atom 5 in cell [0 0 0] to that of atom 4. At the highest image its neighbours are Cu at 2.21, Te at 2.81, Na at 3.18, Cl at 3.39, Cl at 3.55, Cu at 3.66 Å. The tries that converged had saddles at 0.771, 0.773 and 0.771 eV.

| Path (Å) | x | y | z | Energy (eV) |
| --- | --- | --- | --- | --- |
| 0.00 | 0.968 | 0.579 | 0.957 | 0.001 |
| 0.65 | 0.930 | 0.554 | 0.941 | 0.045 |
| 1.31 | 0.870 | 0.512 | 0.914 | 0.206 |
| 1.97 | 0.797 | 0.470 | 0.895 | 0.463 |
| 2.64 | 0.712 | 0.424 | 0.876 | 0.680 |
| 3.31 | 0.608 | 0.377 | 0.856 | 0.771 |
| 4.38 | 0.467 | 0.320 | 0.799 | 0.688 |
| 5.46 | 0.418 | 0.293 | 0.759 | 0.597 |
| 6.54 | 0.384 | 0.287 | 0.751 | 0.535 |

Hop 13 takes the ion from the site of atom 8 in cell [0 −1 0] to that of atom 6. At the highest image its neighbours are Cu at 2.20, Na at 2.72, Cl at 3.30, Cu at 3.32, Cl at 3.42, Cu at 3.44 Å. The tries that converged had saddles at 0.760, 0.760 and 0.760 eV.

| Path (Å) | x | y | z | Energy (eV) |
| --- | --- | --- | --- | --- |
| 0.00 | 0.347 | -0.281 | 0.660 | 0.259 |
| 0.93 | 0.366 | -0.270 | 0.662 | 0.277 |
| 1.87 | 0.320 | -0.265 | 0.662 | 0.271 |
| 2.82 | 0.323 | -0.235 | 0.655 | 0.405 |
| 3.79 | 0.351 | -0.170 | 0.612 | 0.571 |
| 4.75 | 0.449 | -0.123 | 0.587 | 0.760 |
| 6.62 | 0.577 | 0.000 | 0.547 | 0.350 |
| 8.50 | 0.705 | 0.030 | 0.556 | 0.424 |
| 10.37 | 0.849 | 0.032 | 0.548 | 0.299 |

Hop 14 takes the ion from the site of atom 9 in cell [0 0 0] to that of atom 6. At the highest image its neighbours are Cu at 2.18, Na at 2.75, Cl at 3.24, Cl at 3.25, Cl at 3.33, Cl at 3.42 Å. The tries that converged had saddles at 0.805, 0.805 and 0.805 eV.

| Path (Å) | x | y | z | Energy (eV) |
| --- | --- | --- | --- | --- |
| 0.00 | 0.112 | 0.138 | 0.281 | 0.262 |
| 1.00 | 0.112 | 0.134 | 0.282 | 0.263 |
| 2.01 | 0.116 | 0.136 | 0.284 | 0.264 |
| 3.05 | 0.243 | 0.101 | 0.317 | 0.534 |
| 4.10 | 0.376 | 0.039 | 0.381 | 0.805 |
| 5.36 | 0.550 | 0.025 | 0.488 | 0.554 |
| 6.62 | 0.651 | 0.030 | 0.543 | 0.442 |
| 7.91 | 0.743 | 0.051 | 0.535 | 0.482 |
| 9.19 | 0.788 | 0.044 | 0.545 | 0.419 |

Hop 15 takes the ion from the site of atom 10 in cell [0 −1 0] to that of atom 6. At the highest image its neighbours are Cu at 2.21, Na at 3.13, Cl at 3.37, Cu at 3.38, Cl at 3.40, Cl at 3.40 Å. The tries that converged had saddles at 1.126 and 1.192 eV.

| Path (Å) | x | y | z | Energy (eV) |
| --- | --- | --- | --- | --- |
| 0.00 | 0.623 | -0.275 | 0.299 | 0.259 |
| 0.73 | 0.622 | -0.276 | 0.298 | 0.270 |
| 1.46 | 0.629 | -0.272 | 0.301 | 0.265 |
| 2.17 | 0.638 | -0.229 | 0.323 | 0.542 |
| 2.87 | 0.656 | -0.170 | 0.356 | 0.826 |
| 3.58 | 0.692 | -0.126 | 0.409 | 1.045 |
| 4.30 | 0.728 | -0.087 | 0.467 | 1.126 |
| 5.56 | 0.813 | -0.008 | 0.513 | 0.979 |
| 6.83 | 0.821 | 0.032 | 0.549 | 0.778 |

Hop 16 takes the ion from the site of atom 9 in cell [−1 0 0] to that of atom 9. At the highest image its neighbours are Te at 2.73, Te at 2.85, Na at 3.05, Cu at 3.22, Cl at 3.35, Cu at 3.42 Å. The tries that converged had saddles at 1.083, 1.082 and 1.082 eV.

| Path (Å) | x | y | z | Energy (eV) |
| --- | --- | --- | --- | --- |
| 0.00 | -0.913 | 0.138 | 0.279 | 0.424 |
| 0.84 | -0.836 | 0.138 | 0.276 | 0.494 |
| 1.68 | -0.742 | 0.139 | 0.262 | 0.691 |
| 2.52 | -0.622 | 0.140 | 0.235 | 0.881 |
| 3.36 | -0.463 | 0.145 | 0.223 | 1.082 |
| 4.22 | -0.257 | 0.136 | 0.236 | 0.897 |
| 5.08 | -0.073 | 0.141 | 0.267 | 0.621 |
| 5.96 | 0.069 | 0.140 | 0.280 | 0.437 |
| 6.84 | 0.127 | 0.136 | 0.283 | 0.424 |

Hop 17 takes the ion from the site of atom 3 in cell [−1 0 0] to that of atom 3. At the highest image its neighbours are Na at 2.47, Na at 2.52, Cl at 3.36, Cl at 3.58, Cl at 3.84, Na at 3.92 Å. The tries that converged had saddles at 1.143 and 1.133 eV.

| Path (Å) | x | y | z | Energy (eV) |
| --- | --- | --- | --- | --- |
| 0.00 | -0.497 | 0.959 | 0.972 | 0.460 |
| 0.69 | -0.447 | 0.955 | 0.972 | 0.492 |
| 1.37 | -0.341 | 0.942 | 0.978 | 0.673 |
| 2.06 | -0.188 | 0.930 | 0.978 | 0.966 |
| 2.75 | -0.019 | 0.930 | 0.971 | 1.133 |
| 3.39 | 0.138 | 0.939 | 0.967 | 0.990 |
| 4.03 | 0.292 | 0.950 | 0.970 | 0.674 |
| 4.67 | 0.392 | 0.956 | 0.973 | 0.492 |
| 5.32 | 0.429 | 0.960 | 0.974 | 0.460 |

Hop 18 takes the ion from the site of atom 4 in cell [−1 0 0] to that of atom 4. At the highest image its neighbours are Cu at 2.22, Na at 2.79, Cu at 3.03, Cl at 3.17, Cu at 3.30, Cl at 3.36 Å.

| Path (Å) | x | y | z | Energy (eV) |
| --- | --- | --- | --- | --- |
| 0.00 | -0.606 | 0.293 | 0.749 | 0.001 |
| 1.17 | -0.550 | 0.283 | 0.750 | 0.103 |
| 2.34 | -0.475 | 0.268 | 0.749 | 0.221 |
| 3.51 | -0.334 | 0.272 | 0.751 | 0.685 |
| 4.67 | -0.099 | 0.287 | 0.770 | 0.890 |
| 5.69 | 0.112 | 0.280 | 0.767 | 0.646 |
| 6.69 | 0.256 | 0.275 | 0.746 | 0.283 |
| 7.70 | 0.315 | 0.271 | 0.745 | 0.104 |
| 8.70 | 0.325 | 0.284 | 0.750 | 0.001 |

Hop 19 takes the ion from the site of atom 5 in cell [−1 0 0] to that of atom 5. At the highest image its neighbours are Cu at 2.30, Te at 2.91, Te at 3.02, Cu at 3.16, Na at 3.29, Cl at 3.46 Å. The tries that converged had saddles at 0.946, 0.946 and 0.947 eV.

| Path (Å) | x | y | z | Energy (eV) |
| --- | --- | --- | --- | --- |
| 0.00 | -0.024 | 0.574 | 0.956 | 0.534 |
| 0.63 | 0.030 | 0.569 | 0.956 | 0.584 |
| 1.27 | 0.155 | 0.570 | 0.971 | 0.716 |
| 1.92 | 0.308 | 0.568 | 0.983 | 0.861 |
| 2.58 | 0.467 | 0.568 | 0.989 | 0.946 |
| 3.28 | 0.636 | 0.575 | 0.986 | 0.845 |
| 3.99 | 0.792 | 0.576 | 0.975 | 0.723 |
| 4.69 | 0.920 | 0.572 | 0.959 | 0.613 |
| 5.41 | 0.972 | 0.574 | 0.957 | 0.536 |

Hop 20 takes the ion from the site of atom 6 in cell [−1 0 0] to that of atom 6. At the highest image its neighbours are Cu at 2.23, Na at 2.88, Na at 2.89, Cl at 3.12, Cl at 3.15, Cl at 3.17 Å. The tries that converged had saddles at 0.466, 0.466 and 0.516 eV.

| Path (Å) | x | y | z | Energy (eV) |
| --- | --- | --- | --- | --- |
| 0.00 | -0.147 | 0.030 | 0.550 | 0.259 |
| 0.66 | -0.109 | 0.025 | 0.553 | 0.296 |
| 1.32 | -0.019 | 0.011 | 0.558 | 0.343 |
| 1.98 | 0.127 | -0.001 | 0.567 | 0.430 |
| 2.63 | 0.261 | -0.001 | 0.571 | 0.466 |
| 3.65 | 0.465 | 0.004 | 0.558 | 0.386 |
| 4.65 | 0.647 | 0.026 | 0.549 | 0.266 |
| 5.64 | 0.752 | 0.052 | 0.544 | 0.263 |
| 6.62 | 0.840 | 0.035 | 0.550 | 0.259 |

Hop 21 takes the ion from the site of atom 7 in cell [−1 0 0] to that of atom 7. At the highest image its neighbours are Cu at 2.25, Cu at 2.36, Cu at 2.84, Cl at 3.25, Cl at 3.31, Cu at 3.36 Å. The tries that converged had saddles at 0.729 and 0.765 eV.

| Path (Å) | x | y | z | Energy (eV) |
| --- | --- | --- | --- | --- |
| 0.00 | -0.327 | 0.392 | 0.483 | 0.493 |
| 1.01 | -0.269 | 0.377 | 0.481 | 0.464 |
| 2.02 | -0.204 | 0.399 | 0.482 | 0.476 |
| 3.02 | -0.092 | 0.415 | 0.480 | 0.498 |
| 4.02 | 0.105 | 0.439 | 0.461 | 0.688 |
| 5.01 | 0.308 | 0.440 | 0.454 | 0.729 |
| 6.00 | 0.537 | 0.420 | 0.478 | 0.553 |
| 6.98 | 0.684 | 0.399 | 0.484 | 0.469 |
| 7.94 | 0.665 | 0.397 | 0.481 | 0.492 |

Hop 22 takes the ion from the site of atom 8 in cell [−1 0 0] to that of atom 8. At the highest image its neighbours are Cu at 2.16, Cu at 2.29, Cu at 2.86, Na at 3.10, Cl at 3.15, Cl at 3.49 Å. The tries that converged had saddles at 0.736, 0.739 and 0.731 eV.

| Path (Å) | x | y | z | Energy (eV) |
| --- | --- | --- | --- | --- |
| 0.00 | -0.642 | 0.737 | 0.679 | 0.300 |
| 0.78 | -0.550 | 0.743 | 0.688 | 0.447 |
| 1.56 | -0.375 | 0.734 | 0.705 | 0.628 |
| 2.34 | -0.223 | 0.707 | 0.711 | 0.731 |
| 3.11 | -0.123 | 0.693 | 0.711 | 0.684 |
| 3.87 | -0.024 | 0.713 | 0.708 | 0.729 |
| 4.62 | 0.134 | 0.735 | 0.699 | 0.605 |
| 5.37 | 0.290 | 0.739 | 0.681 | 0.432 |
| 6.12 | 0.378 | 0.734 | 0.672 | 0.298 |

Hop 24 takes the ion from the site of atom 9 in cell [1 1 1] to that of atom 3. At the highest image its neighbours are Te at 2.62, Na at 2.69, Na at 3.12, Na at 3.25, Cl at 3.42, Cl at 3.64 Å. The tries that converged had saddles at 0.696, 0.698 and 0.697 eV.

| Path (Å) | x | y | z | Energy (eV) |
| --- | --- | --- | --- | --- |
| 0.00 | 1.094 | 1.132 | 1.276 | 0.459 |
| 0.62 | 1.051 | 1.125 | 1.264 | 0.482 |
| 1.23 | 0.975 | 1.110 | 1.231 | 0.580 |
| 1.84 | 0.880 | 1.094 | 1.191 | 0.656 |
| 2.44 | 0.794 | 1.079 | 1.143 | 0.696 |
| 3.08 | 0.701 | 1.058 | 1.093 | 0.647 |
| 3.73 | 0.608 | 1.035 | 1.051 | 0.521 |
| 4.38 | 0.541 | 1.010 | 1.021 | 0.433 |
| 5.04 | 0.494 | 0.991 | 1.002 | 0.419 |

Hop 25 takes the ion from the site of atom 8 in cell [0 0 0] to that of atom 3. At the highest image its neighbours are Cu at 2.24, Na at 2.79, Na at 2.85, Cu at 2.99, Cl at 3.54, Cl at 3.56 Å. The tries that converged had saddles at 0.628, 0.628 and 0.638 eV.

| Path (Å) | x | y | z | Energy (eV) |
| --- | --- | --- | --- | --- |
| 0.00 | 0.360 | 0.732 | 0.670 | 0.458 |
| 0.87 | 0.389 | 0.750 | 0.681 | 0.497 |
| 1.75 | 0.357 | 0.777 | 0.712 | 0.542 |
| 2.63 | 0.343 | 0.801 | 0.747 | 0.628 |
| 3.36 | 0.385 | 0.817 | 0.798 | 0.573 |
| 4.10 | 0.413 | 0.835 | 0.856 | 0.491 |
| 4.86 | 0.439 | 0.860 | 0.904 | 0.421 |
| 5.62 | 0.451 | 0.902 | 0.934 | 0.332 |
| 6.38 | 0.461 | 0.941 | 0.960 | 0.298 |

A hop's forward barrier is its saddle less its start, and its backward one the saddle less its end. The last column is the furthest that any other atom ends from where it began, which is large when the hop rearranges its surroundings.

| Hop | Length (Å) | Start (eV) | Saddle (eV) | End (eV) | Forward (eV) | Back (eV) | Steps | Others move (Å) |
| --- | --- | --- | --- | --- | --- | --- | --- | --- |
| 1 | 3.22 | 0.259 | 0.801 | 0.418 | 0.542 | 0.383 | 104 | 0.67 |
| 2 | 3.24 | 0.001 | 0.819 | 0.492 | 0.818 | 0.327 | 104 | 1.45 |
| 3 | 3.29 | 0.000 | 0.538 | 0.260 | 0.538 | 0.278 | 73 | 1.59 |
| 4 | 3.37 | 0.493 | 0.882 | 0.425 | 0.388 | 0.456 | 63 | 0.50 |
| 5 | 3.46 | 0.259 | 0.959 | 0.492 | 0.700 | 0.467 | 58 | 0.82 |
| 6 | 3.58 | 0.000 | 0.957 | 0.491 | 0.957 | 0.466 | 92 | 1.45 |
| 7 | 3.58 | 0.493 | 1.001 | 0.776 | 0.508 | 0.225 | 157 | 0.88 |
| 8 | 3.61 | 0.261 | 0.801 | 0.298 | 0.540 | 0.502 | 94 | 1.22 |
| 9 | 3.61 | 0.493 | 0.855 | 0.298 | 0.362 | 0.557 | 274 | 0.92 |
| 10 | 3.62 | 0.490 | 1.060 | 0.416 | 0.570 | 0.643 | 75 | 0.45 |
| 11 | 3.63 | 0.001 | 0.302 | 0.260 | 0.301 | 0.043 | 130 | 1.49 |
| 12 | 3.64 | 0.001 | 0.771 | 0.535 | 0.771 | 0.237 | 100 | 1.82 |
| 13 | 3.64 | 0.259 | 0.760 | 0.299 | 0.501 | 0.461 | 212 | 1.23 |
| 14 | 3.64 | 0.262 | 0.805 | 0.419 | 0.543 | 0.386 | 188 | 0.79 |
| 15 | 3.64 | 0.259 | 1.126 | 0.778 | 0.867 | 0.348 | 235 | 1.35 |
| 16 | 3.71 | 0.424 | 1.082 | 0.424 | 0.658 | 0.657 | 94 | 0.64 |
| 17 | 3.71 | 0.460 | 1.133 | 0.460 | 0.674 | 0.674 | 63 | 0.37 |
| 18 | 3.71 | 0.001 | 0.890 | 0.001 | 0.889 | 0.889 | 97 | 1.61 |
| 19 | 3.71 | 0.534 | 0.946 | 0.536 | 0.412 | 0.410 | 55 | 1.11 |
| 20 | 3.71 | 0.259 | 0.466 | 0.259 | 0.207 | 0.207 | 136 | 0.82 |
| 21 | 3.71 | 0.493 | 0.729 | 0.492 | 0.236 | 0.237 | 157 | 0.50 |
| 22 | 3.71 | 0.300 | 0.731 | 0.298 | 0.431 | 0.433 | 57 | 1.51 |
| 23 | 3.71 | did not converge |  |  |  |  |  |  |
| 24 | 3.72 | 0.459 | 0.696 | 0.419 | 0.237 | 0.277 | 48 | 0.45 |
| 25 | 3.78 | 0.458 | 0.628 | 0.298 | 0.170 | 0.329 | 48 | 0.98 |

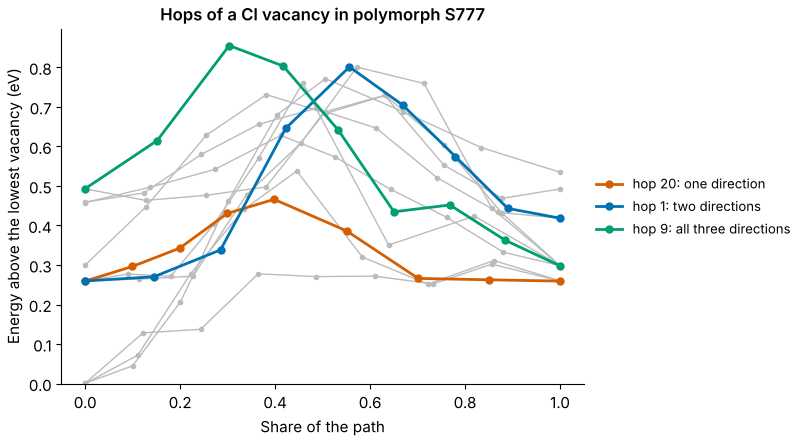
The energy along the ten lowest hops of a Cl vacancy in polymorph S777, and 2 more that open a way across, with a point for each image of the band. The coloured ones are those that first open a way across the crystal.

The ends also give a vacancy's energy on each kind of site. Where the lowest and highest differ, the vacancy can relax in more than one way.

| Atoms | Lowest end (eV) | Highest end (eV) |
| --- | --- | --- |
| 4 | 0.000 | 0.001 |
| 6 | 0.259 | 0.262 |
| 8 | 0.298 | 0.300 |
| 9 | 0.416 | 0.425 |
| 3 | 0.458 | 0.460 |
| 7 | 0.490 | 0.493 |
| 5 | 0.534 | 0.536 |
| 10 | 0.776 | 0.778 |

An easy hop may only rattle a vacancy between two sites. So the hops and their copies under the symmetry were added in order of their saddles, until they joined a site to its own image in another cell. That saddle, measured from the lowest vacancy, is the barrier to crossing the crystal.

| Crosses | Barrier (eV) | Set by hop |
| --- | --- | --- |
| along [1 0 0] | 0.466 | 20 |
| within the (0 1 0) planes | 0.801 | 1 |
| in all three directions | 0.855 | 9 |

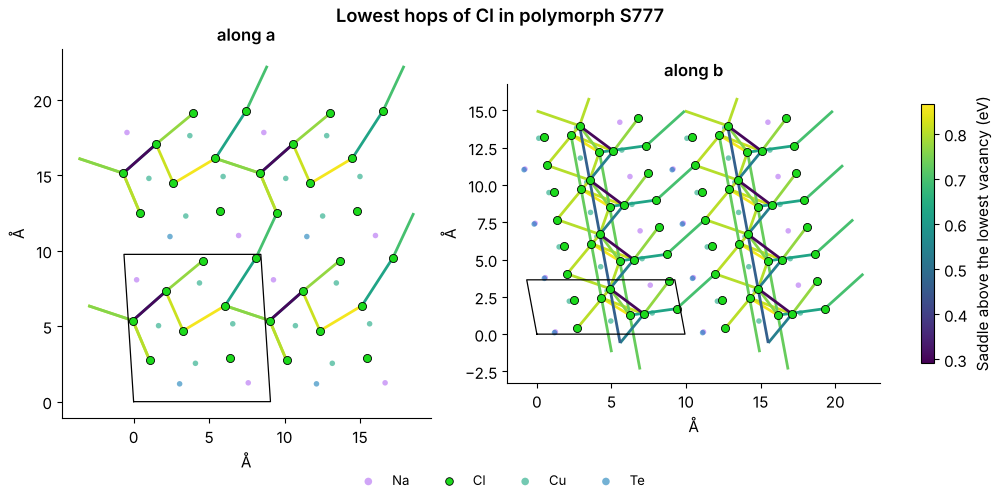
The Cl sites of polymorph S777 (outlined) and the hops between them whose saddles lie at most 0.86 eV above the lowest vacancy, drawn as straight lines and coloured by that height. They cross the crystal in all three directions. The black outline is the smallest cell (a, b, c = 3.71, 9.07, 9.95 Å; α, β, γ = 93°, 100°, 92°), whose axes needn't be the conventional cell's. Hops that overlap in projection may lie at different depths.

A vacancy's strain and charge reach its images, so the limiting hops were found again in 5×3×2 cells (450 sites, 18.2 Å wide). The largest of the changes in a hop's forward barrier, its backward barrier and its saddle's height above the band's lowest point is taken as the error, or 0.01 eV if it's less.

| Hop | The band's energies in the larger box (eV) | Forward and back there (eV) | In the first box (eV) |
| --- | --- | --- | --- |
| 1 | 0.000, 0.025, 0.163, 0.424, 0.567, 0.492, 0.363, 0.241, 0.201 | 0.567, 0.366 | 0.542, 0.383 |
| 9 | 0.000, 0.150, 0.390, 0.336, 0.319, 0.046, 0.020, -0.081, -0.148 | 0.390, 0.538 | 0.362, 0.557 |
| 20 | 0.000, 0.047, 0.106, 0.198, 0.235, 0.169, 0.065, 0.039, 0.000 | 0.235, 0.235 | 0.207, 0.207 |

A Cl vacancy crosses the crystal along [1 0 0] over 0.47 ± 0.03 eV, within the (0 1 0) planes over 0.80 ± 0.02 eV and in all three directions over 0.86 ± 0.03 eV. The error is the change in the limiting hop's own barrier in a larger box,
  though a way in more directions may need an earlier row's hop too, and share its error. It leaves out any change in that hop's height above the lowest vacancy, and the potential's own error. Of the 25 bands, 1 did not converge and is left out, so an easier way may exist.

With no vacancies put in, no diffusion of Cl through the framework was resolved in 40 ps at up to 450 K.

## Diffusion of Na with vacancies

A perfect crystal this small has no vacancies, so 1 of its 32 Na ions was taken out, at random, and the cell was given a charge of -1. That stands for a doped sample whose dopants don't trap the vacancies. Each run had the lattice of the perfect crystal at its temperature, settled for 10 ps and was followed for 120 ps. D is a sixth of the slope of the mean squared displacement, between a tenth and four tenths of the run, with an error from resampling the ions. A hop is a move of over 1.8 Å in 2 ps. A run counts if under a tenth of the other atoms ended over 2 Å from where they began, and either D is over three times its error with ten ions beyond 2 Å, or over twice its error with five beyond 6 Å.

| Time (ps) | 400 K (Å²) | 430 K (Å²) | 470 K (Å²) | 510 K (Å²) | 550 K (Å²) |
| --- | --- | --- | --- | --- | --- |
| 0.1 | 0.216 | 0.236 | 0.283 | 0.325 | 0.348 |
| 0.2 | 0.364 | 0.397 | 0.473 | 0.559 | 0.616 |
| 0.3 | 0.427 | 0.466 | 0.577 | 0.693 | 0.783 |
| 0.6 | 0.510 | 0.562 | 0.754 | 0.947 | 1.099 |
| 1.1 | 0.453 | 0.501 | 0.875 | 1.154 | 1.419 |
| 2.0 | 0.478 | 0.527 | 1.079 | 1.486 | 1.868 |
| 3.7 | 0.476 | 0.536 | 1.392 | 2.055 | 2.635 |
| 6.6 | 0.473 | 0.540 | 1.888 | 3.044 | 3.883 |
| 12.0 | 0.476 | 0.597 | 2.715 | 4.587 | 6.041 |
| 18.0 | 0.497 | 0.572 | 3.682 | 6.296 | 8.004 |
| 24.0 | 0.489 | 0.628 | 4.653 | 7.565 | 9.981 |
| 30.0 | 0.486 | 0.592 | 5.546 | 8.850 | 12.013 |
| 36.0 | 0.493 | 0.599 | 6.749 | 10.388 | 13.915 |
| 42.0 | 0.499 | 0.598 | 7.914 | 11.173 | 15.732 |
| 48.0 | 0.512 | 0.647 | 8.974 | 12.764 | 17.395 |

| T (K) | Hops | Ions beyond 2 Å | Beyond 6 Å | Other atoms moved (%) | D (cm²/s) |
| --- | --- | --- | --- | --- | --- |
| 400 | 0 | 0 | 0 | 1 | not resolved |
| 430 | 1 | 1 | 0 | 2 | not resolved |
| 470 | 53 | 25 | 4 | 45 | not given |
| 510 | 102 | 28 | 8 | 76 | not given |
| 550 | 169 | 31 | 14 | 86 | not given |

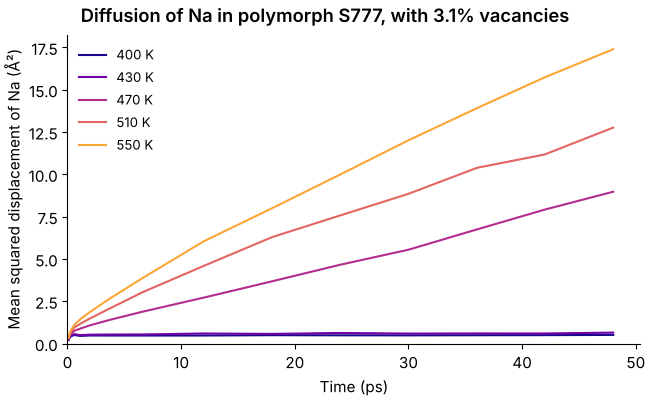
The mean squared displacement of Na in polymorph S777 with 3.1% of its sites empty.

With 1 vacancy on 32 Na sites (3.1%), no run gave a diffusion coefficient. At 400 and 430 K too little motion was seen in 120 ps. At 470, 510 and 550 K a tenth or more of the other atoms moved too. The number of vacancies was chosen and not calculated, and an undoped crystal would usually have far fewer and conduct less.

In the bands of Na and Cl taken together the potential warned, for 5% of the configurations, that its answers are less reliable.

In the runs with vacancies the potential warned, for 54% of the configurations, that its answers are less reliable.




